# Infrared spectrum and reflectivity: Be6Si2SeCl24, polymorph F2

The nominal charges in Be6Si2SeCl24 are Be +2, Si +4, Se +4 and Cl -1.

The state of this polymorph that was run is F2-1.

## The lines

A vibration absorbs infrared light if it moves charge. Its dipole p is the sum over the atoms of the Born charge times the mass-weighted eigenvector over the root of the mass. The modes are from r²SCAN+rVV10 and the Born charges from r²SCAN, both in our DFT code. A line's strength, averaged over directions, is 974.88 |p|² in km/mol of cells, with p in e/√amu. For the strongest, at 492 cm⁻¹ (A), that is 974.88 × 3.76949 = 3674.8 km/mol, and the cell holds one formula unit.

| cm⁻¹ | µm | Symmetry | Strength (km/mol per formula unit) | Share of all (%) | Share along x, y, z (%) | Kinetic energy and motion |
| --- | --- | --- | --- | --- | --- | --- |
| 33.3 | 300.1 | A | 0.0310 | 0.0 | 1 89 10 | Cl 87% |
| 33.8 | 295.5 | A | 0.0101 | 0.0 | 74 23 4 | Cl 83% |
| 36.5 | 274.1 | A | 0.0479 | 0.0 | 23 2 75 | Cl 82% |
| 39.8 | 251.6 | A | 0.0320 | 0.0 | 42 3 55 | Cl 86% |
| 40.8 | 244.8 | A | 0.0644 | 0.0 | 17 43 40 | Cl 85% |
| 43.2 | 231.3 | A | 0.336 | 0.0 | 51 33 16 | Cl 85% |
| 50.8 | 196.7 | A | 0.0785 | 0.0 | 70 16 14 | Cl 95% |
| 51.9 | 192.7 | A | 0.356 | 0.0 | 59 39 3 | Cl 93% |
| 54.6 | 183.1 | A | 0.0184 | 0.0 | 18 78 4 | Cl 86% |
| 56.7 | 176.3 | A | 0.185 | 0.0 | 57 38 6 | Cl 96% |
| 57.5 | 174.0 | A | 0.0085 | 0.0 | 49 14 37 | Cl 90% |
| 58.3 | 171.5 | A | 0.0605 | 0.0 | 91 0 9 | Cl 97% |
| 61.6 | 162.3 | A | 0.151 | 0.0 | 10 24 66 | Cl 91% |
| 61.9 | 161.6 | A | 0.0898 | 0.0 | 0 16 84 | Cl 90% |
| 65.8 | 152.0 | A | 0.217 | 0.0 | 23 26 50 | Cl 90% |
| 66.9 | 149.4 | A | 0.427 | 0.0 | 0 26 74 | Cl 88% |
| 67.7 | 147.8 | A | 0.142 | 0.0 | 34 24 42 | Cl 93% |
| 69.7 | 143.4 | A | 0.270 | 0.0 | 2 65 33 | Cl 87% |
| 71.5 | 139.8 | A | 0.173 | 0.0 | 19 52 29 | Cl 91% |
| 73.9 | 135.3 | A | 0.0978 | 0.0 | 66 0 34 | Cl 93% |
| 74.6 | 134.1 | A | 0.958 | 0.0 | 25 52 23 | Cl 88% |
| 76.5 | 130.7 | A | 0.522 | 0.0 | 35 49 16 | Cl 92% |
| 81.8 | 122.3 | A | 0.636 | 0.0 | 0 7 93 | Cl 98% |
| 92.9 | 107.6 | A | 0.731 | 0.0 | 1 81 19 | Cl 99% |
| 94.3 | 106.0 | A | 0.588 | 0.0 | 0 74 26 | Cl 99% |
| 105.1 | 95.1 | A | 6.68 | 0.1 | 54 19 26 | Cl 93% |
| 119.3 | 83.8 | A | 0.971 | 0.0 | 58 40 2 | Cl 89% |
| 120.2 | 83.2 | A | 0.231 | 0.0 | 11 66 23 | Cl 88% |
| 121.1 | 82.6 | A | 1.89 | 0.0 | 16 21 63 | Cl 86% |
| 121.6 | 82.2 | A | 0.601 | 0.0 | 57 39 4 | Cl 87% |
| 124.7 | 80.2 | A | 12.0 | 0.1 | 0 62 38 | Cl 80%, Se 18% |
| 126.5 | 79.0 | A | 0.0986 | 0.0 | 1 47 51 | Cl 91% |
| 127.1 | 78.7 | A | 1.48 | 0.0 | 8 54 37 | Cl 92% |
| 129.9 | 77.0 | A | 0.0961 | 0.0 | 72 8 20 | Cl 96% |
| 131.2 | 76.2 | A | 0.452 | 0.0 | 6 84 10 | Cl 97% |
| 142.0 | 70.4 | A | 0.392 | 0.0 | 28 69 3 | Cl 100% |
| 150.5 | 66.4 | A | 0.586 | 0.0 | 23 5 72 | Cl 100% |
| 155.1 | 64.5 | A | 0.230 | 0.0 | 26 26 47 | Cl 100% |
| 156.4 | 63.9 | A | 0.146 | 0.0 | 21 15 64 | Cl 100% |
| 159.0 | 62.9 | A | 0.307 | 0.0 | 2 11 87 | Cl 100% |
| 160.6 | 62.3 | A | 0.854 | 0.0 | 4 17 79 | Cl 100% |
| 168.5 | 59.4 | A | 6.14 | 0.1 | 19 68 12 | Cl 96% |
| 173.6 | 57.6 | A | 1.99 | 0.0 | 5 24 71 | Cl 91% |
| 174.1 | 57.4 | A | 0.822 | 0.0 | 60 28 12 | Cl 87% |
| 175.8 | 56.9 | A | 11.3 | 0.1 | 72 20 8 | Cl 79%, Se 19% |
| 176.6 | 56.6 | A | 0.183 | 0.0 | 95 0 5 | Cl 87% |
| 186.1 | 53.7 | A | 1.92 | 0.0 | 3 49 49 | Cl 87% |
| 208.0 | 48.1 | A | 0.525 | 0.0 | 8 33 59 | Cl 94% |
| 208.5 | 48.0 | A | 0.462 | 0.0 | 83 5 11 | Cl 94% |
| 209.4 | 47.7 | A | 1.43 | 0.0 | 66 4 29 | Cl 94% |
| 209.6 | 47.7 | A | 1.11 | 0.0 | 9 37 54 | Cl 94% |
| 214.7 | 46.6 | A | 37.7 | 0.4 | 1 20 79 | Cl 82%, Si 18% |
| 216.3 | 46.2 | A | 11.0 | 0.1 | 5 30 65 | Cl 84%, Si 16% |
| 217.8 | 45.9 | A | 28.3 | 0.3 | 5 64 31 | Cl 84%, Si 16% |
| 219.5 | 45.6 | A | 0.848 | 0.0 | 38 55 7 | Cl 85% |
| 221.1 | 45.2 | A | 6.34 | 0.1 | 96 0 4 | Cl 89% |
| 221.9 | 45.1 | A | 0.0396 | 0.0 | 3 23 74 | Cl 94% |
| 222.0 | 45.0 | A | 12.4 | 0.1 | 74 12 15 | Cl 88% |
| 224.5 | 44.5 | A | 9.11 | 0.1 | 99 0 0 | Cl 84%, Si 16% |
| 269.2 | 37.1 | A | 21.5 | 0.2 | 2 44 54 | Cl 97% |
| 272.5 | 36.7 | A | 649 | 6.7 | 58 21 21 | Cl 54%, Se 45% |
| 280.3 | 35.7 | A | 0.281 | 0.0 | 68 32 0 | Cl 100% |
| 287.6 | 34.8 | A | 1.19 | 0.0 | 83 1 16 | Cl 94% |
| 316.5 | 31.6 | A | 0.740 | 0.0 | 24 71 5 | Cl 99% |
| 318.4 | 31.4 | A | 1.67 | 0.0 | 2 6 92 | Cl 98% |
| 331.6 | 30.2 | A | 1.05 | 0.0 | 5 90 6 | Cl 100% |
| 332.6 | 30.1 | A | 0.249 | 0.0 | 2 1 97 | Cl 99% |
| 336.9 | 29.7 | A | 0.341 | 0.0 | 27 44 29 | Cl 100% |
| 368.5 | 27.1 | A | 195 | 2.0 | 1 73 27 | Cl 64%, Se 36% |
| 389.5 | 25.7 | A | 84.2 | 0.9 | 12 11 77 | Cl 73%, Se 27% |
| 415.1 | 24.1 | A | 0.891 | 0.0 | 4 22 73 | Cl 100% |
| 415.9 | 24.0 | A | 48.6 | 0.5 | 16 3 81 | Be 82%, Cl 18%; stretches Be–Cl |
| 416.4 | 24.0 | A | 2.97 | 0.0 | 10 5 85 | Cl 95% |
| 423.0 | 23.6 | A | 1.11 | 0.0 | 4 17 79 | Be 87%; stretches Be–Cl |
| 434.4 | 23.0 | A | 7.21 | 0.1 | 12 4 84 | Be 88%; stretches Be–Cl |
| 435.9 | 22.9 | A | 1.61 | 0.0 | 24 6 70 | Be 89%; stretches Be–Cl |
| 437.4 | 22.9 | A | 1.92 | 0.0 | 45 37 18 | Be 89%; stretches Be–Cl |
| 439.9 | 22.7 | A | 28.0 | 0.3 | 13 3 84 | Be 88%; stretches Be–Cl |
| 491.7 | 20.3 | A | 3675 | 38.0 | 18 4 78 | Be 89%; stretches Be–Cl |
| 573.1 | 17.4 | A | 442 | 4.6 | 4 70 26 | Be 41%, Si 35%, Cl 24%; stretches Be–Cl and Si–Cl |
| 577.7 | 17.3 | A | 52.1 | 0.5 | 6 2 92 | Be 71%, Cl 18%; stretches Be–Cl |
| 583.3 | 17.1 | A | 342 | 3.5 | 8 1 91 | Be 47%, Si 30%, Cl 23%; stretches Be–Cl and Si–Cl |
| 587.0 | 17.0 | A | 341 | 3.5 | 71 19 10 | Be 54%, Si 24%, Cl 23%; stretches Be–Cl |
| 590.1 | 16.9 | A | 1314 | 13.6 | 1 86 13 | Be 43%, Si 33%, Cl 25%; stretches Be–Cl and Si–Cl |
| 591.4 | 16.9 | A | 336 | 3.5 | 59 41 0 | Be 39%, Si 35%, Cl 26%; stretches Si–Cl and Be–Cl |
| 597.0 | 16.8 | A | 119 | 1.2 | 1 49 50 | Si 41%, Be 31%, Cl 27%; stretches Si–Cl |
| 598.8 | 16.7 | A | 1276 | 13.2 | 91 0 9 | Be 67%, Cl 19%; stretches Be–Cl |
| 600.6 | 16.6 | A | 184 | 1.9 | 8 91 0 | Be 47%, Si 30%, Cl 24%; stretches Be–Cl and Si–Cl |
| 605.5 | 16.5 | A | 84.8 | 0.9 | 19 12 69 | Si 53%, Cl 30%, Be 17%; stretches Si–Cl |
| 612.8 | 16.3 | A | 13.0 | 0.1 | 40 0 60 | Be 62%, Cl 20%, Si 18%; stretches Be–Cl |
| 619.6 | 16.1 | A | 135 | 1.4 | 0 16 84 | Be 66%, Cl 17%, Si 16%; stretches Be–Cl |
| 626.9 | 16.0 | A | 38.3 | 0.4 | 0 100 0 | Be 49%, Si 29%, Cl 22%; stretches Be–Cl and Si–Cl |
| 631.4 | 15.8 | A | 101 | 1.0 | 4 94 2 | Be 51%, Si 28%, Cl 22%; stretches Be–Cl and Si–Cl |
| 666.9 | 15.0 | A | 1.74 | 0.0 | 6 93 1 | Be 93%; stretches Be–Cl |
| 668.7 | 15.0 | A | 7.66 | 0.1 | 1 86 13 | Be 93%; stretches Be–Cl |
| 695.7 | 14.4 | A | 2.76 | 0.0 | 15 84 1 | Be 94%; stretches Be–Cl |

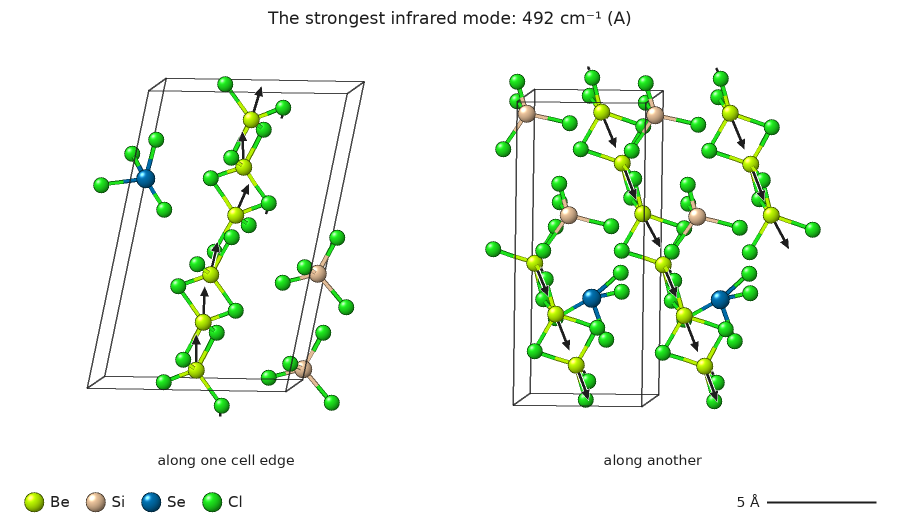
The strongest infrared mode of polymorph F2 of Be6Si2SeCl24, at 492 cm⁻¹ (A). Its kinetic energy and motion: Be 89%; stretches Be–Cl. The arrows give the atoms' displacements, much enlarged and seen along two edges of the cell. Those under 15% of the largest are left out.

## The spectrum

A line's oscillator tensor is S(αβ) = 4π(e²/4πε₀) p(α) p(β)/V, with e²/4πε₀ = 14.400 eV Å and V = 797.80 Å³, times 521.47² to put it in cm⁻². With ε∞, from the permittivity's run, in the last row:

| cm⁻¹ | S xx | yy | zz | yz | xz | xy |
| --- | --- | --- | --- | --- | --- | --- |
| 33.3 | 0 | 2 | 0 | -1 | 0 | 0 |
| 33.8 | 0 | 0 | 0 | 0 | 0 | 0 |
| 36.5 | 1 | 0 | 2 | 0 | 1 | 0 |
| 39.8 | 1 | 0 | 1 | 0 | -1 | 0 |
| 40.8 | 1 | 2 | 2 | -2 | -1 | 1 |
| 43.2 | 11 | 7 | 3 | 5 | -6 | -9 |
| 50.8 | 3 | 1 | 1 | -1 | -2 | 2 |
| 51.9 | 13 | 9 | 1 | 2 | -3 | -11 |
| 54.6 | 0 | 1 | 0 | 0 | 0 | 0 |
| 56.7 | 7 | 4 | 1 | -2 | -2 | 5 |
| 57.5 | 0 | 0 | 0 | 0 | 0 | 0 |
| 58.3 | 3 | 0 | 0 | 0 | 1 | 0 |
| 61.6 | 1 | 2 | 6 | -4 | 2 | -1 |
| 61.9 | 0 | 1 | 5 | -2 | 0 | 0 |
| 65.8 | 3 | 4 | 7 | 5 | 5 | 3 |
| 66.9 | 0 | 7 | 20 | 12 | -1 | 0 |
| 67.7 | 3 | 2 | 4 | -3 | 3 | -3 |
| 69.7 | 0 | 11 | 6 | 8 | -1 | -2 |
| 71.5 | 2 | 6 | 3 | -4 | -3 | 3 |
| 73.9 | 4 | 0 | 2 | 0 | -3 | 0 |
| 74.6 | 15 | 31 | 14 | -21 | 15 | -22 |
| 76.5 | 11 | 16 | 5 | -9 | -8 | 14 |
| 81.8 | 0 | 3 | 37 | 10 | 1 | 0 |
| 92.9 | 0 | 37 | 9 | -18 | 1 | -3 |
| 94.3 | 0 | 28 | 10 | -16 | 0 | 1 |
| 105.1 | 230 | 82 | 111 | -95 | 160 | -137 |
| 119.3 | 36 | 25 | 1 | 5 | 7 | 30 |
| 120.2 | 2 | 10 | 3 | 6 | -2 | -4 |
| 121.1 | 19 | 25 | 75 | 44 | 38 | 22 |
| 121.6 | 22 | 15 | 2 | -5 | 6 | -18 |
| 124.7 | 1 | 473 | 286 | 367 | -17 | -22 |
| 126.5 | 0 | 3 | 3 | -3 | -1 | 0 |
| 127.1 | 8 | 51 | 35 | 42 | -16 | -20 |
| 129.9 | 4 | 0 | 1 | 1 | 2 | 1 |
| 131.2 | 2 | 24 | 3 | 8 | 2 | 6 |
| 142.0 | 7 | 17 | 1 | 4 | -2 | -11 |
| 150.5 | 9 | 2 | 27 | -7 | -15 | 4 |
| 155.1 | 4 | 4 | 7 | -5 | -5 | 4 |
| 156.4 | 2 | 1 | 6 | 3 | -3 | -2 |
| 159.0 | 0 | 2 | 17 | 6 | -2 | -1 |
| 160.6 | 2 | 9 | 43 | 20 | 10 | 4 |
| 168.5 | 75 | 266 | 48 | -113 | -60 | 141 |
| 173.6 | 7 | 30 | 89 | 52 | -24 | -14 |
| 174.1 | 31 | 15 | 6 | -9 | 14 | -21 |
| 175.8 | 513 | 140 | 60 | -92 | 175 | -268 |
| 176.6 | 11 | 0 | 1 | 0 | -2 | -1 |
| 186.1 | 3 | 59 | 59 | -59 | -14 | 14 |
| 208.0 | 3 | 11 | 20 | -15 | -7 | 5 |
| 208.5 | 24 | 2 | 3 | 2 | 9 | 6 |
| 209.4 | 60 | 4 | 26 | -10 | -40 | 15 |
| 209.6 | 6 | 26 | 38 | -32 | -15 | 12 |
| 214.7 | 31 | 471 | 1881 | 942 | -243 | -122 |
| 216.3 | 33 | 211 | 452 | -309 | -122 | 83 |
| 217.8 | 88 | 1144 | 558 | -799 | 222 | -318 |
| 219.5 | 21 | 29 | 4 | 11 | -9 | -25 |
| 221.1 | 384 | 1 | 16 | 4 | -78 | -17 |
| 221.9 | 0 | 1 | 2 | -1 | 0 | 0 |
| 222.0 | 579 | 92 | 114 | -103 | -257 | 231 |
| 224.5 | 573 | 2 | 1 | -2 | 26 | -37 |
| 269.2 | 28 | 599 | 732 | -662 | 144 | -130 |
| 272.5 | 23933 | 8452 | 8656 | -8553 | -14393 | 14222 |
| 280.3 | 12 | 6 | 0 | 0 | -1 | 8 |
| 287.6 | 63 | 1 | 12 | 3 | -27 | -7 |
| 316.5 | 11 | 33 | 2 | -9 | 5 | -19 |
| 318.4 | 2 | 6 | 97 | -25 | -15 | 4 |
| 331.6 | 3 | 60 | 4 | -15 | 3 | -14 |
| 332.6 | 0 | 0 | 15 | 1 | -2 | 0 |
| 336.9 | 6 | 9 | 6 | -8 | 6 | -7 |
| 368.5 | 66 | 9000 | 3303 | 5452 | -467 | -771 |
| 389.5 | 642 | 605 | 4078 | -1571 | 1618 | -623 |
| 415.1 | 2 | 13 | 41 | 23 | -10 | -6 |
| 415.9 | 488 | 97 | 2487 | 492 | 1101 | 218 |
| 416.4 | 19 | 9 | 160 | 39 | 55 | 13 |
| 423.0 | 3 | 12 | 56 | 26 | 13 | 6 |
| 434.4 | 54 | 19 | 383 | 86 | 144 | 32 |
| 435.9 | 24 | 6 | 72 | 20 | 42 | 12 |
| 437.4 | 55 | 45 | 22 | 31 | -35 | -49 |
| 439.9 | 237 | 54 | 1482 | 282 | 593 | 113 |
| 491.7 | 42953 | 9056 | 180483 | 40429 | 88047 | 19723 |
| 573.1 | 1097 | 19677 | 7168 | 11876 | -2804 | -4646 |
| 577.7 | 205 | 60 | 3030 | 428 | -789 | -111 |
| 583.3 | 1689 | 202 | 19771 | 2000 | -5779 | -584 |
| 587.0 | 15337 | 4132 | 2130 | 2967 | -5716 | -7961 |
| 590.1 | 421 | 71657 | 11074 | -28170 | 2160 | -5495 |
| 591.4 | 12497 | 8707 | 26 | 477 | 572 | 10431 |
| 597.0 | 55 | 3720 | 3755 | -3738 | 456 | -454 |
| 598.8 | 73129 | 54 | 7558 | 636 | -23510 | -1980 |
| 600.6 | 986 | 10643 | 3 | 181 | 55 | 3240 |
| 605.5 | 998 | 654 | 3711 | 1557 | 1924 | 808 |
| 612.8 | 330 | 0 | 493 | -13 | 403 | -11 |
| 619.6 | 0 | 1370 | 7167 | -3133 | 54 | -23 |
| 626.9 | 10 | 2412 | 1 | 43 | 3 | 153 |
| 631.4 | 254 | 6042 | 108 | -807 | -166 | 1239 |
| 666.9 | 6 | 102 | 1 | 11 | -3 | -25 |
| 668.7 | 6 | 416 | 62 | -161 | -20 | 52 |
| 695.7 | 27 | 147 | 1 | 13 | 5 | 63 |
| ε∞ | 2.750 | 2.689 | 2.789 | 0.008 | -0.016 | 0.072 |

Each line is a damped oscillator, which adds S/(ω₀² − ω² − iγω) to ε∞. A harmonic calculation gives no γ, so for drawing and tabulating the curves it is set to 3 cm⁻¹ plus 2% of ω₀, which is a setting and not a result. The peaks' heights rest on that, and their areas don't. With the complex index N = √ε, the reflectivity at normal incidence is |(N − 1)/(N + 1)|² and the absorption coefficient is 4πω Im N, with ω in cm⁻¹. Where a line is strong enough for its longitudinal frequency to lie well above it compared with the damping, the real part of the permittivity along its polarisation is negative over much of the range between the two, so light of that polarisation is strongly reflected there (a reststrahlen band), with a peak reflectivity that depends on the assumed damping. The permittivity has off-diagonal entries, which mix the polarisations, so these curves from its diagonal are approximate.

| cm⁻¹ | ε xx (real, imaginary) | ε yy (real, imaginary) | ε zz (real, imaginary) | Reflectivity along x, y, z (%) | Mean absorption (cm⁻¹) |
| --- | --- | --- | --- | --- | --- |
| 8 | 3.67, 0.00 | 3.44, 0.00 | 4.08, 0.00 | 9.9 9.0 11.4 | 0.0251 |
| 16 | 3.68, 0.00 | 3.44, 0.00 | 4.08, 0.00 | 9.9 9.0 11.4 | 0.107 |
| 24 | 3.69, 0.00 | 3.45, 0.00 | 4.09, 0.00 | 9.9 9.0 11.4 | 0.287 |
| 32 | 3.70, 0.01 | 3.47, 0.02 | 4.10, 0.01 | 10.0 9.1 11.5 | 1.20 |
| 40 | 3.73, 0.04 | 3.48, 0.03 | 4.10, 0.03 | 10.1 9.1 11.5 | 4.10 |
| 48 | 3.71, 0.04 | 3.47, 0.02 | 4.11, 0.01 | 10.0 9.1 11.5 | 4.00 |
| 56 | 3.68, 0.06 | 3.46, 0.04 | 4.14, 0.02 | 9.9 9.1 11.6 | 7.48 |
| 64 | 3.70, 0.03 | 3.50, 0.05 | 4.16, 0.08 | 10.0 9.2 11.7 | 10.4 |
| 72 | 3.73, 0.05 | 3.50, 0.10 | 4.11, 0.08 | 10.1 9.2 11.5 | 18.2 |
| 80 | 3.69, 0.03 | 3.43, 0.05 | 4.14, 0.09 | 9.9 8.9 11.6 | 14.9 |
| 88 | 3.74, 0.02 | 3.52, 0.04 | 4.12, 0.04 | 10.1 9.3 11.6 | 9.92 |
| 96 | 3.82, 0.04 | 3.46, 0.10 | 4.16, 0.06 | 10.4 9.0 11.7 | 20.7 |
| 104 | 3.89, 0.38 | 3.56, 0.16 | 4.24, 0.20 | 10.8 9.5 12.0 | 81.4 |
| 112 | 3.63, 0.08 | 3.56, 0.07 | 4.18, 0.07 | 9.7 9.4 11.8 | 26.6 |
| 120 | 3.70, 0.13 | 3.76, 0.30 | 4.35, 0.24 | 10.0 10.3 12.4 | 85.9 |
| 128 | 3.70, 0.05 | 3.06, 0.40 | 3.89, 0.26 | 10.0 7.6 10.7 | 103 |
| 136 | 3.76, 0.03 | 3.26, 0.08 | 4.05, 0.06 | 10.2 8.3 11.3 | 24.2 |
| 144 | 3.81, 0.03 | 3.37, 0.05 | 4.15, 0.04 | 10.4 8.7 11.7 | 20.2 |
| 152 | 3.87, 0.04 | 3.45, 0.04 | 4.21, 0.07 | 10.6 9.0 11.9 | 25.3 |
| 160 | 3.95, 0.06 | 3.54, 0.07 | 4.25, 0.11 | 10.9 9.4 12.0 | 40.1 |
| 168 | 4.06, 0.17 | 3.57, 0.30 | 4.31, 0.12 | 11.4 9.6 12.3 | 105 |
| 176 | 3.86, 0.52 | 3.41, 0.22 | 4.27, 0.16 | 10.8 8.9 12.1 | 170 |
| 184 | 3.82, 0.11 | 3.49, 0.10 | 4.37, 0.10 | 10.5 9.2 12.5 | 60.7 |
| 192 | 3.98, 0.07 | 3.56, 0.07 | 4.47, 0.09 | 11.0 9.5 12.8 | 46.6 |
| 200 | 4.13, 0.09 | 3.71, 0.09 | 4.68, 0.14 | 11.6 10.0 13.5 | 65.3 |
| 208 | 4.32, 0.19 | 3.94, 0.24 | 5.06, 0.46 | 12.3 10.9 14.9 | 181 |
| 216 | 4.55, 0.41 | 3.77, 1.05 | 4.15, 1.71 | 13.2 11.2 13.8 | 701 |
| 224 | 4.02, 0.86 | 3.11, 0.34 | 3.72, 0.42 | 11.8 7.8 10.2 | 394 |
| 232 | 4.13, 0.26 | 3.41, 0.13 | 4.11, 0.17 | 11.6 8.9 11.5 | 136 |
| 240 | 4.54, 0.23 | 3.62, 0.11 | 4.38, 0.14 | 13.1 9.7 12.5 | 116 |
| 248 | 5.03, 0.33 | 3.85, 0.15 | 4.65, 0.17 | 14.7 10.6 13.4 | 157 |
| 256 | 5.83, 0.66 | 4.19, 0.27 | 5.03, 0.30 | 17.4 11.9 14.7 | 292 |
| 264 | 7.52, 2.09 | 4.86, 0.85 | 5.76, 0.91 | 22.8 14.6 17.3 | 840 |
| 272 | 4.60, 10.28 | 3.61, 3.83 | 4.44, 3.97 | 37.1 19.6 20.8 | 4108 |
| 280 | -1.02, 2.53 | 1.68, 0.94 | 2.50, 0.99 | 33.7 4.3 6.8 | 2377 |
| 288 | 0.80, 0.76 | 2.38, 0.29 | 3.26, 0.32 | 3.8 4.7 8.4 | 693 |
| 296 | 1.64, 0.35 | 2.73, 0.15 | 3.64, 0.17 | 1.9 6.1 9.8 | 280 |
| 304 | 2.11, 0.20 | 2.93, 0.10 | 3.88, 0.13 | 3.5 6.9 10.7 | 167 |
| 312 | 2.41, 0.14 | 3.08, 0.09 | 4.06, 0.11 | 4.7 7.5 11.3 | 128 |
| 320 | 2.61, 0.11 | 3.19, 0.08 | 4.19, 0.13 | 5.6 8.0 11.8 | 117 |
| 328 | 2.77, 0.08 | 3.31, 0.09 | 4.33, 0.11 | 6.2 8.5 12.3 | 105 |
| 336 | 2.90, 0.07 | 3.42, 0.11 | 4.47, 0.12 | 6.8 8.9 12.8 | 109 |
| 344 | 3.00, 0.06 | 3.59, 0.14 | 4.64, 0.13 | 7.2 9.6 13.4 | 123 |
| 352 | 3.10, 0.06 | 3.83, 0.25 | 4.85, 0.18 | 7.6 10.5 14.1 | 179 |
| 360 | 3.19, 0.06 | 4.25, 0.68 | 5.14, 0.36 | 8.0 12.4 15.1 | 394 |
| 368 | 3.28, 0.08 | 3.45, 2.38 | 5.01, 1.02 | 8.3 14.1 15.2 | 1320 |
| 376 | 3.36, 0.08 | 2.21, 0.80 | 4.79, 0.53 | 8.7 5.2 14.1 | 643 |
| 384 | 3.46, 0.13 | 2.66, 0.34 | 5.24, 0.70 | 9.1 5.9 15.6 | 471 |
| 392 | 3.41, 0.19 | 2.79, 0.26 | 4.65, 1.00 | 8.9 6.4 14.1 | 591 |
| 400 | 3.50, 0.11 | 2.94, 0.13 | 4.92, 0.45 | 9.2 7.0 14.4 | 281 |
| 408 | 3.63, 0.12 | 3.08, 0.10 | 5.39, 0.48 | 9.7 7.5 16.0 | 279 |
| 416 | 3.68, 0.20 | 3.18, 0.10 | 5.47, 0.87 | 9.9 7.9 16.4 | 461 |
| 424 | 3.75, 0.14 | 3.26, 0.08 | 5.60, 0.56 | 10.2 8.3 16.6 | 314 |
| 432 | 3.90, 0.16 | 3.36, 0.08 | 6.14, 0.61 | 10.8 8.6 18.2 | 338 |
| 440 | 4.02, 0.21 | 3.43, 0.10 | 6.48, 0.84 | 11.2 8.9 19.2 | 446 |
| 448 | 4.20, 0.21 | 3.52, 0.09 | 7.05, 0.77 | 11.9 9.3 20.7 | 411 |
| 456 | 4.46, 0.26 | 3.63, 0.10 | 8.03, 0.98 | 12.8 9.7 23.1 | 501 |
| 464 | 4.83, 0.40 | 3.77, 0.13 | 9.43, 1.52 | 14.1 10.3 26.3 | 723 |
| 472 | 5.40, 0.71 | 3.95, 0.21 | 11.64, 2.81 | 16.1 11.0 30.7 | 1209 |
| 480 | 6.33, 1.64 | 4.22, 0.41 | 15.35, 6.69 | 19.5 12.0 37.8 | 2528 |
| 488 | 6.46, 5.19 | 4.32, 1.17 | 15.66, 21.61 | 26.2 13.2 50.1 | 7323 |
| 496 | 0.44, 4.75 | 3.13, 1.08 | -9.86, 19.71 | 28.2 9.2 64.7 | 11981 |
| 504 | 0.90, 1.53 | 3.33, 0.42 | -8.24, 6.16 | 9.1 8.7 69.6 | 8071 |
| 512 | 1.83, 0.72 | 3.64, 0.27 | -4.66, 2.67 | 3.7 9.8 68.5 | 5512 |
| 520 | 2.44, 0.45 | 3.91, 0.24 | -2.52, 1.49 | 5.2 10.8 62.6 | 4042 |
| 528 | 2.88, 0.36 | 4.19, 0.27 | -1.14, 0.99 | 6.9 11.9 49.0 | 2919 |
| 536 | 3.26, 0.33 | 4.50, 0.33 | -0.15, 0.75 | 8.4 13.0 22.8 | 1893 |
| 544 | 3.64, 0.36 | 4.90, 0.45 | 0.65, 0.65 | 9.9 14.4 4.0 | 1279 |
| 552 | 4.06, 0.44 | 5.44, 0.67 | 1.38, 0.67 | 11.5 16.2 2.4 | 1228 |
| 560 | 4.58, 0.62 | 6.24, 1.20 | 2.14, 0.88 | 13.4 18.9 5.2 | 1589 |
| 568 | 5.29, 1.02 | 7.13, 2.70 | 2.94, 1.62 | 16.0 22.7 10.2 | 2793 |
| 576 | 6.19, 1.93 | 6.39, 4.36 | 2.92, 2.96 | 19.6 24.3 15.6 | 4797 |
| 584 | 6.93, 4.26 | 7.01, 6.93 | 1.62, 4.23 | 24.9 30.3 22.4 | 7765 |
| 592 | 5.39, 7.39 | 0.51, 10.18 | 0.08, 3.53 | 30.6 41.5 25.6 | 12111 |
| 600 | -0.49, 9.25 | -2.37, 5.29 | -0.49, 2.64 | 42.0 44.4 27.5 | 13791 |
| 608 | -2.85, 3.89 | -1.73, 2.45 | -0.43, 1.64 | 49.1 43.0 25.8 | 11533 |
| 616 | -1.55, 1.65 | -0.53, 1.44 | -0.04, 1.33 | 46.5 28.3 18.3 | 8322 |
| 624 | -0.57, 0.88 | 0.15, 1.29 | -0.19, 0.97 | 35.4 15.0 22.4 | 6348 |
| 632 | 0.06, 0.55 | 0.11, 1.24 | 0.13, 0.49 | 16.9 15.4 14.5 | 4479 |
| 640 | 0.48, 0.37 | 0.24, 0.66 | 0.46, 0.30 | 4.3 10.7 4.3 | 2519 |
| 648 | 0.80, 0.26 | 0.62, 0.38 | 0.71, 0.21 | 0.8 2.5 1.1 | 1353 |
| 656 | 1.03, 0.20 | 0.92, 0.26 | 0.91, 0.16 | 0.2 0.5 0.2 | 875 |
| 664 | 1.22, 0.16 | 1.13, 0.22 | 1.07, 0.13 | 0.4 0.4 0.1 | 664 |
| 672 | 1.37, 0.13 | 1.27, 0.18 | 1.19, 0.11 | 0.7 0.5 0.3 | 525 |
| 680 | 1.49, 0.10 | 1.40, 0.13 | 1.30, 0.09 | 1.0 0.8 0.5 | 398 |
| 688 | 1.59, 0.09 | 1.52, 0.11 | 1.40, 0.08 | 1.4 1.1 0.7 | 325 |
| 696 | 1.68, 0.08 | 1.61, 0.10 | 1.48, 0.07 | 1.7 1.4 1.0 | 280 |
| 704 | 1.75, 0.07 | 1.68, 0.08 | 1.55, 0.06 | 2.0 1.7 1.2 | 233 |
| 712 | 1.82, 0.06 | 1.76, 0.06 | 1.62, 0.05 | 2.2 2.0 1.5 | 198 |
| 720 | 1.88, 0.05 | 1.82, 0.05 | 1.68, 0.05 | 2.4 2.2 1.7 | 172 |
| 728 | 1.93, 0.04 | 1.87, 0.05 | 1.73, 0.04 | 2.6 2.4 1.9 | 153 |
| 736 | 1.97, 0.04 | 1.92, 0.04 | 1.78, 0.04 | 2.8 2.6 2.1 | 136 |
| 744 | 2.01, 0.04 | 1.97, 0.04 | 1.83, 0.04 | 3.0 2.8 2.2 | 123 |
| 752 | 2.05, 0.03 | 2.00, 0.03 | 1.87, 0.03 | 3.2 3.0 2.4 | 112 |
| 760 | 2.08, 0.03 | 2.04, 0.03 | 1.91, 0.03 | 3.3 3.1 2.6 | 102 |
| 768 | 2.12, 0.03 | 2.07, 0.03 | 1.94, 0.03 | 3.4 3.2 2.7 | 93.8 |
| 776 | 2.14, 0.02 | 2.10, 0.03 | 1.97, 0.03 | 3.5 3.4 2.8 | 86.5 |
| 784 | 2.17, 0.02 | 2.13, 0.02 | 2.00, 0.02 | 3.7 3.5 3.0 | 80.2 |
| 792 | 2.19, 0.02 | 2.15, 0.02 | 2.03, 0.02 | 3.8 3.6 3.1 | 74.6 |
| 800 | 2.22, 0.02 | 2.17, 0.02 | 2.06, 0.02 | 3.9 3.7 3.2 | 69.6 |
| 808 | 2.24, 0.02 | 2.20, 0.02 | 2.08, 0.02 | 3.9 3.8 3.3 | 65.2 |

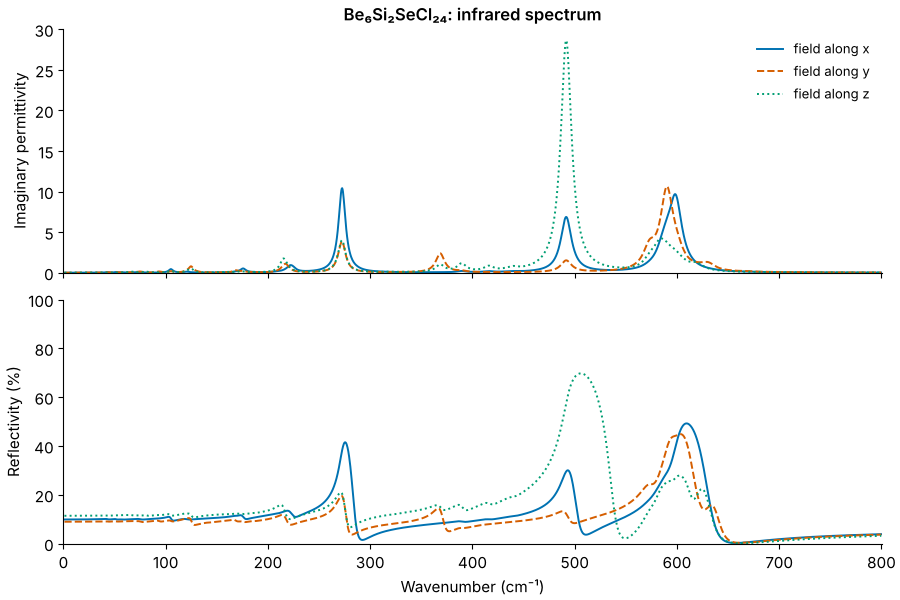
The imaginary permittivity (top) and the reflectivity at normal incidence (bottom) of polymorph F2 of Be6Si2SeCl24, for light polarised along each Cartesian axis. Each line has an assumed width of 3 cm⁻¹ plus 2% of its frequency.

Without damping, the widest bands of negative permittivity are 613–630 cm⁻¹ along x; 601–617 cm⁻¹ along y; 492–538 cm⁻¹ along z.

## Error bars

The whole strength is 9678 ± 33 km/mol per formula unit. Worked out again, it changes by 33.0 with the Born charges raised by the program's estimate of their error. With the field's response in HSE06 instead it is 9637 km/mol per formula unit, which the error bar leaves out.

The error bars are numerical, and rounded up. They leave out the functional's own error, which is usually the larger, and all effects of temperature.

## Limits

Widths are assumed. Overtones, combinations, free carriers and the shifts that a powder's grains cause are left out.
